# Photoelasticity: KRb3Ca6Au2F18, polymorph F1

The nominal charges in KRb3Ca6Au2F18 are K +1, Rb +1, Ca +2, Au +1 and F -1.

## Ordering F1-1 (P2_1)

It stands for 82% of the polymorph at 300 K. Its modes are its own, so what follows isn't averaged with other orderings.

The modes are from r²SCAN+rVV10, and the response to a field from r²SCAN, in our DFT code.

A strain changes the refractive indices. The photoelastic tensor p is the slope of the inverse of ε∞ against the strain.

The relaxed cell was strained in each of the six ways, in both senses, with the atoms held at their fractional places. The stress in GPa, positive in tension, and the forces in eV/Å are from r²SCAN+rVV10 on a mesh of 8×3×2 k-points. ε∞ is from r²SCAN on a mesh of 5×2×1. Shears are engineering strains, and tensors are listed as xx, yy, zz, yz, xz and xy. Our DFT code returned:

```
strain xx +1%
stress 1.0810 0.4121 0.3986 0.0000 0.0048 0.0000
ε∞ 2.490996 2.330740 2.358119 0.000000 0.002384 0.000000
F1 0.00069 0.00197 0.00054
F2 -0.00414 0.01698 0.00568
F3 0.00001 0.02243 0.02438
F4 -0.00295 -0.02474 -0.03381
F5 -0.00340 -0.04015 -0.02462
F6 -0.00586 0.02677 -0.04022
F7 -0.00038 0.04916 0.00192
F8 -0.00084 -0.00170 -0.02930
F9 -0.00095 0.02000 0.00952
F10 -0.01034 0.02587 -0.01644
F11 -0.00127 0.01020 -0.05500
F12 0.01668 -0.03441 -0.01303
F13 0.00191 0.01198 0.03242
F14 -0.00165 -0.00094 0.00102
F15 0.01353 -0.01187 -0.01336
F16 0.00745 -0.00238 0.01316
F17 -0.00096 -0.04081 -0.00110
F18 0.00196 -0.03663 0.05979
F19 0.00414 0.01698 -0.00568
F20 -0.00069 0.00197 -0.00054
F21 0.00586 0.02677 0.04022
F22 -0.00196 -0.03663 -0.05979
F23 0.00084 -0.00170 0.02930
F24 -0.00001 0.02243 -0.02438
F25 0.00038 0.04916 -0.00192
F26 0.00340 -0.04015 0.02462
F27 -0.00191 0.01198 -0.03242
F28 0.01034 0.02587 0.01644
F29 -0.00745 -0.00238 -0.01316
F30 -0.01668 -0.03441 0.01303
F31 0.00095 0.02000 -0.00952
F32 0.00165 -0.00094 -0.00102
F33 -0.01353 -0.01187 0.01336
F34 0.00127 0.01020 0.05500
F35 0.00096 -0.04081 0.00110
F36 0.00295 -0.02474 0.03381
K1 0.00009 -0.01926 0.00217
K2 -0.00009 -0.01926 -0.00217
Ca1 -0.01366 0.02246 0.02476
Ca2 -0.00204 0.02410 0.02084
Ca3 0.00042 -0.02887 0.01348
Ca4 0.00082 0.00972 -0.01417
Ca5 0.00176 -0.00871 -0.00849
Ca6 -0.00357 -0.00927 0.01992
Ca7 0.01366 0.02246 -0.02476
Ca8 -0.00042 -0.02887 -0.01348
Ca9 0.00204 0.02410 -0.02084
Ca10 -0.00082 0.00972 0.01417
Ca11 -0.00176 -0.00871 0.00849
Ca12 0.00357 -0.00927 -0.01992
Rb1 -0.00035 0.01395 -0.00393
Rb2 -0.00031 0.00715 0.02542
Rb3 0.00068 -0.00002 -0.00022
Rb4 0.00035 0.01395 0.00393
Rb5 0.00031 0.00715 -0.02542
Rb6 -0.00068 -0.00002 0.00022
Au1 -0.00003 -0.00001 0.00007
Au2 0.00012 -0.00293 -0.00004
Au3 -0.00012 -0.00293 0.00004
Au4 0.00003 -0.00001 -0.00007

strain xx -1%
stress -1.1546 -0.4410 -0.4279 0.0000 -0.0048 0.0000
ε∞ 2.538375 2.347187 2.376283 0.000000 0.002396 0.000000
F1 -0.00090 -0.00231 0.00108
F2 0.00432 -0.01662 -0.00540
F3 -0.00019 -0.02335 -0.02758
F4 0.00296 0.02585 0.03848
F5 0.00325 0.04480 0.02744
F6 0.00602 -0.02892 0.04588
F7 0.00014 -0.05590 -0.00176
F8 0.00102 0.00111 0.03040
F9 0.00133 -0.02248 -0.00755
F10 0.00997 -0.02761 0.01934
F11 0.00117 -0.01092 0.06124
F12 -0.01669 0.03884 0.01234
F13 -0.00184 -0.01388 -0.03798
F14 0.00190 0.00275 0.00010
F15 -0.01278 0.01236 0.01348
F16 -0.00777 0.00219 -0.01653
F17 0.00106 0.04711 0.00231
F18 -0.00197 0.03801 -0.06556
F19 -0.00432 -0.01662 0.00540
F20 0.00090 -0.00231 -0.00108
F21 -0.00602 -0.02892 -0.04588
F22 0.00197 0.03801 0.06556
F23 -0.00102 0.00111 -0.03040
F24 0.00019 -0.02335 0.02758
F25 -0.00014 -0.05590 0.00176
F26 -0.00325 0.04480 -0.02744
F27 0.00184 -0.01388 0.03798
F28 -0.00997 -0.02761 -0.01934
F29 0.00777 0.00219 0.01653
F30 0.01669 0.03884 -0.01234
F31 -0.00133 -0.02248 0.00755
F32 -0.00190 0.00275 -0.00010
F33 0.01278 0.01236 -0.01348
F34 -0.00117 -0.01092 -0.06124
F35 -0.00106 0.04711 -0.00231
F36 -0.00296 0.02585 -0.03848
K1 0.00016 0.02149 -0.00322
K2 -0.00016 0.02149 0.00322
Ca1 0.01375 -0.02366 -0.02879
Ca2 0.00201 -0.02670 -0.02207
Ca3 -0.00048 0.03085 -0.01395
Ca4 -0.00050 -0.01113 0.01535
Ca5 -0.00172 0.00869 0.00813
Ca6 0.00339 0.01247 -0.02195
Ca7 -0.01375 -0.02366 0.02879
Ca8 0.00048 0.03085 0.01395
Ca9 -0.00201 -0.02670 0.02207
Ca10 0.00050 -0.01113 -0.01535
Ca11 0.00172 0.00869 -0.00813
Ca12 -0.00339 0.01247 0.02195
Rb1 0.00009 -0.01538 0.00371
Rb2 0.00060 -0.00771 -0.02634
Rb3 -0.00014 0.00025 0.00051
Rb4 -0.00009 -0.01538 -0.00371
Rb5 -0.00060 -0.00771 0.02634
Rb6 0.00014 0.00025 -0.00051
Au1 -0.00018 -0.00162 0.00080
Au2 0.00011 0.00141 0.00036
Au3 -0.00011 0.00141 -0.00036
Au4 0.00018 -0.00162 -0.00080

strain yy +1%
stress 0.4111 1.3799 0.4176 0.0000 -0.0303 0.0000
ε∞ 2.504819 2.332737 2.357193 0.000000 0.001975 0.000000
F1 0.00064 0.00166 -0.02171
F2 -0.01934 -0.15554 0.09426
F3 -0.00029 0.03814 -0.00386
F4 0.00018 -0.00964 -0.01476
F5 0.00018 -0.02428 -0.02385
F6 -0.00379 0.01047 -0.01673
F7 -0.00024 0.00209 -0.00078
F8 -0.01845 0.15523 0.10088
F9 0.00063 0.00969 -0.00727
F10 -0.00268 0.02631 -0.01911
F11 0.00088 -0.01175 0.02521
F12 0.00817 -0.04452 0.01521
F13 0.00035 -0.00084 -0.00217
F14 -0.02837 0.18037 0.10703
F15 -0.02682 -0.20009 0.09728
F16 -0.00063 -0.00234 -0.03603
F17 -0.00080 0.00948 0.00049
F18 -0.00235 -0.03482 -0.02083
F19 0.01934 -0.15554 -0.09426
F20 -0.00064 0.00166 0.02171
F21 0.00379 0.01047 0.01673
F22 0.00235 -0.03482 0.02083
F23 0.01845 0.15523 -0.10088
F24 0.00029 0.03814 0.00386
F25 0.00024 0.00209 0.00078
F26 -0.00018 -0.02428 0.02385
F27 -0.00035 -0.00084 0.00217
F28 0.00268 0.02631 0.01911
F29 0.00063 -0.00234 0.03603
F30 -0.00817 -0.04452 -0.01521
F31 -0.00063 0.00969 0.00727
F32 0.02837 0.18037 -0.10703
F33 0.02682 -0.20009 -0.09728
F34 -0.00088 -0.01175 -0.02521
F35 0.00080 0.00948 -0.00049
F36 -0.00018 -0.00964 0.01476
K1 0.00468 0.03434 -0.00787
K2 -0.00468 0.03434 0.00787
Ca1 -0.00966 0.05930 -0.00201
Ca2 0.00021 0.01969 0.03874
Ca3 0.00102 0.04266 -0.00356
Ca4 0.00057 0.00312 0.02544
Ca5 0.00090 0.00004 -0.00241
Ca6 0.00015 0.00939 0.01329
Ca7 0.00966 0.05930 0.00201
Ca8 -0.00102 0.04266 0.00356
Ca9 -0.00021 0.01969 -0.03874
Ca10 -0.00057 0.00312 -0.02544
Ca11 -0.00090 0.00004 0.00241
Ca12 -0.00015 0.00939 -0.01329
Rb1 -0.00316 -0.03379 -0.01405
Rb2 -0.00156 -0.02480 -0.01947
Rb3 -0.00130 -0.01723 0.02054
Rb4 0.00316 -0.03379 0.01405
Rb5 0.00156 -0.02480 0.01947
Rb6 0.00130 -0.01723 -0.02054
Au1 0.00165 0.00484 -0.01655
Au2 0.00283 -0.04713 0.00619
Au3 -0.00283 -0.04713 -0.00619
Au4 -0.00165 0.00484 0.01655

strain yy -1%
stress -0.4420 -1.4972 -0.4495 0.0000 0.0348 0.0000
ε∞ 2.523827 2.345410 2.377342 0.000000 0.002817 0.000000
F1 -0.00090 -0.00195 0.02404
F2 0.02162 0.17254 -0.10414
F3 0.00012 -0.04275 0.00680
F4 -0.00017 0.01128 0.01356
F5 -0.00043 0.02154 0.02603
F6 0.00433 -0.01201 0.01644
F7 -0.00004 0.00518 0.00056
F8 0.02106 -0.17246 -0.11551
F9 -0.00077 -0.00773 0.01026
F10 0.00232 -0.02565 0.01965
F11 -0.00103 0.01326 -0.02991
F12 -0.00828 0.04496 -0.01658
F13 -0.00029 0.00130 0.00322
F14 0.03196 -0.19530 -0.11830
F15 0.03049 0.21831 -0.11025
F16 0.00040 0.00141 0.04206
F17 0.00115 -0.01690 0.00007
F18 0.00250 0.03719 0.02530
F19 -0.02162 0.17254 0.10414
F20 0.00090 -0.00195 -0.02404
F21 -0.00433 -0.01201 -0.01644
F22 -0.00250 0.03719 -0.02530
F23 -0.02106 -0.17246 0.11551
F24 -0.00012 -0.04275 -0.00680
F25 0.00004 0.00518 -0.00056
F26 0.00043 0.02154 -0.02603
F27 0.00029 0.00130 -0.00322
F28 -0.00232 -0.02565 -0.01965
F29 -0.00040 0.00141 -0.04206
F30 0.00828 0.04496 0.01658
F31 0.00077 -0.00773 -0.01026
F32 -0.03196 -0.19530 0.11830
F33 -0.03049 0.21831 0.11025
F34 0.00103 0.01326 0.02991
F35 -0.00115 -0.01690 -0.00007
F36 0.00017 0.01128 -0.01356
K1 -0.00427 -0.03757 0.00591
K2 0.00427 -0.03757 -0.00591
Ca1 0.01051 -0.06035 0.00166
Ca2 -0.00026 -0.02110 -0.03869
Ca3 -0.00122 -0.04707 0.00262
Ca4 -0.00025 -0.00570 -0.02643
Ca5 -0.00091 -0.00051 0.00207
Ca6 -0.00052 -0.00590 -0.01365
Ca7 -0.01051 -0.06035 -0.00166
Ca8 0.00122 -0.04707 -0.00262
Ca9 0.00026 -0.02110 0.03869
Ca10 0.00025 -0.00570 0.02643
Ca11 0.00091 -0.00051 -0.00207
Ca12 0.00052 -0.00590 0.01365
Rb1 0.00310 0.03837 0.01349
Rb2 0.00197 0.02652 0.02095
Rb3 0.00197 0.01842 -0.02140
Rb4 -0.00310 0.03837 -0.01349
Rb5 -0.00197 0.02652 -0.02095
Rb6 -0.00197 0.01842 0.02140
Au1 -0.00217 -0.00913 0.01828
Au2 -0.00307 0.05180 -0.00592
Au3 0.00307 0.05180 0.00592
Au4 0.00217 -0.00913 -0.01828

strain zz +1%
stress 0.3971 0.4198 1.0817 0.0000 -0.0096 0.0000
ε∞ 2.503430 2.329381 2.356518 0.000000 0.002255 0.000000
F1 -0.00021 -0.00744 0.12124
F2 -0.01098 -0.05671 -0.05191
F3 -0.00052 -0.00824 0.03607
F4 -0.00023 0.00116 -0.05459
F5 -0.00196 -0.00276 0.01919
F6 -0.00319 -0.00657 -0.05742
F7 0.00010 0.00493 0.00474
F8 -0.00577 0.02213 0.01201
F9 -0.00358 0.01383 0.05121
F10 0.00160 -0.00005 -0.03168
F11 -0.00201 -0.01231 -0.00643
F12 -0.00277 -0.02165 0.00383
F13 0.00038 0.00499 0.04181
F14 -0.01288 0.05118 0.01600
F15 -0.00070 -0.03530 0.01734
F16 0.00562 0.00172 -0.01730
F17 -0.00108 -0.00641 -0.00200
F18 0.00327 0.00596 0.03980
F19 0.01098 -0.05671 0.05191
F20 0.00021 -0.00744 -0.12124
F21 0.00319 -0.00657 0.05742
F22 -0.00327 0.00596 -0.03980
F23 0.00577 0.02213 -0.01201
F24 0.00052 -0.00824 -0.03607
F25 -0.00010 0.00493 -0.00474
F26 0.00196 -0.00276 -0.01919
F27 -0.00038 0.00499 -0.04181
F28 -0.00160 -0.00005 0.03168
F29 -0.00562 0.00172 0.01730
F30 0.00277 -0.02165 -0.00383
F31 0.00358 0.01383 -0.05121
F32 0.01288 0.05118 -0.01600
F33 0.00070 -0.03530 -0.01734
F34 0.00201 -0.01231 0.00643
F35 0.00108 -0.00641 0.00200
F36 0.00023 0.00116 0.05459
K1 -0.00687 0.01669 0.01510
K2 0.00687 0.01669 -0.01510
Ca1 0.00422 -0.00407 -0.03172
Ca2 -0.00307 -0.00310 -0.01215
Ca3 0.00058 0.01707 0.03320
Ca4 0.00051 -0.03011 -0.00660
Ca5 0.00620 0.01413 -0.04464
Ca6 -0.00021 0.03050 0.00911
Ca7 -0.00422 -0.00407 0.03172
Ca8 -0.00058 0.01707 -0.03320
Ca9 0.00307 -0.00310 0.01215
Ca10 -0.00051 -0.03011 0.00660
Ca11 -0.00620 0.01413 0.04464
Ca12 0.00021 0.03050 -0.00911
Rb1 0.00289 -0.01080 -0.00317
Rb2 0.00274 -0.00703 -0.01190
Rb3 0.00207 0.02463 -0.00110
Rb4 -0.00289 -0.01080 0.00317
Rb5 -0.00274 -0.00703 0.01190
Rb6 -0.00207 0.02463 0.00110
Au1 -0.00146 -0.00940 0.00239
Au2 -0.00242 0.01305 0.01991
Au3 0.00242 0.01305 -0.01991
Au4 0.00146 -0.00940 -0.00239

strain zz -1%
stress -0.4294 -0.4468 -1.1548 0.0000 0.0104 0.0000
ε∞ 2.524973 2.348560 2.377960 0.000000 0.002521 0.000000
F1 -0.00001 0.00863 -0.13726
F2 0.01237 0.06057 0.06448
F3 0.00033 0.00786 -0.03813
F4 0.00022 -0.00020 0.05675
F5 0.00209 0.00142 -0.02412
F6 0.00366 0.00544 0.05956
F7 -0.00034 -0.00508 -0.00656
F8 0.00618 -0.02179 -0.01238
F9 0.00477 -0.01276 -0.06124
F10 -0.00233 0.00177 0.03136
F11 0.00205 0.01292 0.00624
F12 0.00294 0.02193 0.00072
F13 -0.00030 -0.00375 -0.04066
F14 0.01381 -0.05122 -0.01372
F15 0.00112 0.03560 -0.01718
F16 -0.00626 -0.00190 0.01610
F17 0.00119 0.00679 0.00308
F18 -0.00350 -0.00572 -0.03869
F19 -0.01237 0.06057 -0.06448
F20 0.00001 0.00863 0.13726
F21 -0.00366 0.00544 -0.05956
F22 0.00350 -0.00572 0.03869
F23 -0.00618 -0.02179 0.01238
F24 -0.00033 0.00786 0.03813
F25 0.00034 -0.00508 0.00656
F26 -0.00209 0.00142 0.02412
F27 0.00030 -0.00375 0.04066
F28 0.00233 0.00177 -0.03136
F29 0.00626 -0.00190 -0.01610
F30 -0.00294 0.02193 -0.00072
F31 -0.00477 -0.01276 0.06124
F32 -0.01381 -0.05122 0.01372
F33 -0.00112 0.03560 0.01718
F34 -0.00205 0.01292 -0.00624
F35 -0.00119 0.00679 -0.00308
F36 -0.00022 -0.00020 -0.05675
K1 0.00789 -0.01667 -0.01708
K2 -0.00789 -0.01667 0.01708
Ca1 -0.00521 0.00126 0.03901
Ca2 0.00345 0.00275 0.01034
Ca3 -0.00064 -0.01843 -0.03465
Ca4 -0.00018 0.03177 0.00761
Ca5 -0.00724 -0.01690 0.04867
Ca6 -0.00005 -0.03084 -0.00875
Ca7 0.00521 0.00126 -0.03901
Ca8 0.00064 -0.01843 0.03465
Ca9 -0.00345 0.00275 -0.01034
Ca10 0.00018 0.03177 -0.00761
Ca11 0.00724 -0.01690 -0.04867
Ca12 0.00005 -0.03084 0.00875
Rb1 -0.00353 0.01062 0.00278
Rb2 -0.00279 0.00894 0.01594
Rb3 -0.00166 -0.02591 0.00068
Rb4 0.00353 0.01062 -0.00278
Rb5 0.00279 0.00894 -0.01594
Rb6 0.00166 -0.02591 -0.00068
Au1 0.00135 0.00886 -0.00077
Au2 0.00280 -0.01598 -0.01946
Au3 -0.00280 -0.01598 0.01946
Au4 -0.00135 0.00886 0.00077

strain yz +2%
stress -0.0121 -0.0361 -0.0201 0.7064 0.0015 -0.0617
ε∞ 2.514268 2.339088 2.367351 -0.001817 0.002388 -0.000556
F1 -0.00507 -0.02200 -0.01234
F2 0.01400 0.20370 -0.07304
F3 0.00062 -0.00500 0.00196
F4 -0.00174 -0.01463 -0.02006
F5 -0.00457 -0.05401 -0.00841
F6 0.01421 -0.02212 0.00050
F7 -0.00207 0.00503 -0.00495
F8 -0.00871 0.16902 0.02271
F9 0.01526 -0.03363 0.02015
F10 0.01466 -0.04312 -0.00676
F11 0.00009 0.05949 -0.02010
F12 -0.00802 0.01079 -0.03799
F13 0.00166 -0.01580 0.01647
F14 -0.03348 0.21443 0.09346
F15 0.01764 0.18782 -0.07696
F16 0.00130 -0.06583 0.00119
F17 0.00249 0.00740 -0.00557
F18 -0.00045 -0.00990 -0.00806
F19 0.01193 -0.18205 -0.06643
F20 -0.00485 0.02198 -0.01274
F21 0.01263 0.02480 0.00182
F22 -0.00035 0.01453 -0.01233
F23 -0.01065 -0.17998 0.03130
F24 0.00062 0.00319 -0.00272
F25 -0.00172 -0.00464 -0.00427
F26 -0.00426 0.05399 -0.00842
F27 0.00176 0.01889 0.01214
F28 0.01519 0.04171 -0.01000
F29 0.00154 0.06714 -0.00401
F30 -0.00866 -0.01013 -0.03960
F31 0.01535 0.03602 0.01750
F32 -0.03753 -0.23444 0.10191
F33 0.01333 -0.16902 -0.06678
F34 0.00013 -0.05677 -0.01205
F35 0.00239 -0.00884 -0.00635
F36 -0.00155 0.01283 -0.01604
K1 -0.01598 -0.01650 0.03850
K2 -0.01533 0.01382 0.03742
Ca1 0.00670 0.03650 -0.00098
Ca2 -0.00342 0.09276 0.00901
Ca3 -0.00209 -0.01478 0.00793
Ca4 0.00046 0.03761 -0.02150
Ca5 -0.00173 -0.02844 0.02306
Ca6 -0.00120 0.00028 0.02920
Ca7 0.00628 -0.03437 0.00625
Ca8 -0.00185 0.00403 0.01419
Ca9 -0.00310 -0.09539 0.00615
Ca10 0.00022 -0.02231 -0.02197
Ca11 -0.00191 0.02758 0.02207
Ca12 -0.00101 -0.01834 0.03119
Rb1 0.00316 -0.02876 -0.01578
Rb2 0.00357 -0.03839 -0.02795
Rb3 0.00000 0.03155 0.04971
Rb4 0.00322 0.03030 -0.01826
Rb5 0.00335 0.03846 -0.02988
Rb6 -0.00048 -0.03241 0.04882
Au1 0.00453 0.02643 0.00781
Au2 -0.00511 0.05228 0.00424
Au3 -0.00605 -0.05765 0.00623
Au4 0.00467 -0.02510 0.00938

strain yz -2%
stress -0.0121 -0.0361 -0.0201 -0.7064 0.0015 0.0617
ε∞ 2.514268 2.339088 2.367351 0.001817 0.002388 0.000556
F1 0.00485 0.02198 0.01274
F2 -0.01193 -0.18205 0.06643
F3 -0.00062 0.00319 0.00272
F4 0.00155 0.01283 0.01604
F5 0.00426 0.05399 0.00842
F6 -0.01263 0.02480 -0.00182
F7 0.00172 -0.00464 0.00427
F8 0.01065 -0.17998 -0.03130
F9 -0.01535 0.03602 -0.01750
F10 -0.01519 0.04171 0.01000
F11 -0.00013 -0.05677 0.01205
F12 0.00866 -0.01013 0.03960
F13 -0.00176 0.01889 -0.01214
F14 0.03753 -0.23444 -0.10191
F15 -0.01333 -0.16902 0.06678
F16 -0.00154 0.06714 0.00401
F17 -0.00239 -0.00884 0.00635
F18 0.00035 0.01453 0.01233
F19 -0.01400 0.20370 0.07304
F20 0.00507 -0.02200 0.01234
F21 -0.01421 -0.02212 -0.00050
F22 0.00045 -0.00990 0.00806
F23 0.00871 0.16902 -0.02271
F24 -0.00062 -0.00500 -0.00196
F25 0.00207 0.00503 0.00495
F26 0.00457 -0.05401 0.00841
F27 -0.00166 -0.01580 -0.01647
F28 -0.01466 -0.04312 0.00676
F29 -0.00130 -0.06583 -0.00119
F30 0.00802 0.01079 0.03799
F31 -0.01526 -0.03363 -0.02015
F32 0.03348 0.21443 -0.09346
F33 -0.01764 0.18782 0.07696
F34 -0.00009 0.05949 0.02010
F35 -0.00249 0.00740 0.00557
F36 0.00174 -0.01463 0.02006
K1 0.01533 0.01382 -0.03742
K2 0.01598 -0.01650 -0.03850
Ca1 -0.00628 -0.03437 -0.00625
Ca2 0.00310 -0.09539 -0.00615
Ca3 0.00185 0.00403 -0.01419
Ca4 -0.00022 -0.02231 0.02197
Ca5 0.00191 0.02758 -0.02207
Ca6 0.00101 -0.01834 -0.03119
Ca7 -0.00670 0.03650 0.00098
Ca8 0.00209 -0.01478 -0.00793
Ca9 0.00342 0.09276 -0.00901
Ca10 -0.00046 0.03761 0.02150
Ca11 0.00173 -0.02844 -0.02306
Ca12 0.00120 0.00028 -0.02920
Rb1 -0.00322 0.03030 0.01826
Rb2 -0.00335 0.03846 0.02988
Rb3 0.00048 -0.03241 -0.04882
Rb4 -0.00316 -0.02876 0.01578
Rb5 -0.00357 -0.03839 0.02795
Rb6 0.00000 0.03155 -0.04971
Au1 -0.00467 -0.02510 -0.00938
Au2 0.00605 -0.05765 -0.00623
Au3 0.00511 0.05228 -0.00424
Au4 -0.00453 0.02643 -0.00781

strain xz +2%
stress -0.0272 -0.0763 -0.0517 0.0000 0.7031 0.0000
ε∞ 2.516185 2.338290 2.366952 0.000000 0.003379 0.000000
F1 -0.01319 -0.00607 0.00334
F2 0.01052 0.01133 -0.01579
F3 0.05421 0.00089 -0.00437
F4 -0.07416 -0.00027 0.00492
F5 -0.04394 -0.00370 -0.00199
F6 -0.09037 0.01076 -0.00032
F7 0.00686 -0.00013 0.00218
F8 -0.06649 -0.01355 -0.00769
F9 0.01766 0.01262 -0.00686
F10 -0.02117 0.01528 0.00320
F11 -0.12241 -0.00166 0.00227
F12 -0.01084 -0.01045 -0.00461
F13 0.06826 -0.00091 -0.00619
F14 -0.00753 -0.03688 -0.02285
F15 -0.03732 0.01850 0.00074
F16 0.02768 0.00124 0.00848
F17 -0.00300 0.00236 -0.00188
F18 0.13126 -0.00107 0.00174
F19 -0.01052 0.01133 0.01579
F20 0.01319 -0.00607 -0.00334
F21 0.09037 0.01076 0.00032
F22 -0.13126 -0.00107 -0.00174
F23 0.06649 -0.01355 0.00769
F24 -0.05421 0.00089 0.00437
F25 -0.00686 -0.00013 -0.00218
F26 0.04394 -0.00370 0.00199
F27 -0.06826 -0.00091 0.00619
F28 0.02117 0.01528 -0.00320
F29 -0.02768 0.00124 -0.00848
F30 0.01084 -0.01045 0.00461
F31 -0.01766 0.01262 0.00686
F32 0.00753 -0.03688 0.02285
F33 0.03732 0.01850 -0.00074
F34 0.12241 -0.00166 -0.00227
F35 0.00300 0.00236 0.00188
F36 0.07416 -0.00027 -0.00492
K1 0.00230 -0.01820 -0.01823
K2 -0.00230 -0.01820 0.01823
Ca1 0.03087 0.00832 0.01066
Ca2 0.02629 -0.00104 -0.00580
Ca3 0.03049 0.00154 0.00078
Ca4 -0.02953 -0.00028 -0.00039
Ca5 -0.01274 -0.00237 0.00964
Ca6 0.04221 0.00186 -0.00286
Ca7 -0.03087 0.00832 -0.01066
Ca8 -0.03049 0.00154 -0.00078
Ca9 -0.02629 -0.00104 0.00580
Ca10 0.02953 -0.00028 0.00039
Ca11 0.01274 -0.00237 -0.00964
Ca12 -0.04221 0.00186 0.00286
Rb1 -0.01218 0.00302 0.00471
Rb2 0.05645 0.00454 0.00280
Rb3 0.00866 -0.00129 0.00517
Rb4 0.01218 0.00302 -0.00471
Rb5 -0.05645 0.00454 -0.00280
Rb6 -0.00866 -0.00129 -0.00517
Au1 -0.00005 0.00675 -0.00035
Au2 -0.00258 -0.00114 -0.00015
Au3 0.00258 -0.00114 0.00015
Au4 0.00005 0.00675 0.00035

strain xz -2%
stress -0.0464 0.0537 -0.0117 0.0000 -0.7037 0.0000
ε∞ 2.512142 2.339555 2.367476 0.000000 0.001384 0.000000
F1 0.01303 0.00595 -0.00291
F2 -0.01054 -0.01227 0.01819
F3 -0.05439 -0.00023 -0.00445
F4 0.07448 0.00198 0.00402
F5 0.04385 0.00593 0.00406
F6 0.09109 -0.01329 0.00988
F7 -0.00712 0.00049 -0.00326
F8 0.06640 0.01445 0.01629
F9 -0.01732 -0.01499 0.00833
F10 0.02216 -0.01627 -0.00156
F11 0.12255 0.00018 0.01144
F12 0.01092 0.01180 0.00664
F13 -0.06839 -0.00362 -0.00391
F14 0.00768 0.03999 0.02937
F15 0.03551 -0.01905 0.00445
F16 -0.02916 -0.00178 -0.01660
F17 0.00297 -0.00224 0.00293
F18 -0.13165 0.00173 -0.01571
F19 0.01054 -0.01227 -0.01819
F20 -0.01303 0.00595 0.00291
F21 -0.09109 -0.01329 -0.00988
F22 0.13165 0.00173 0.01571
F23 -0.06640 0.01445 -0.01629
F24 0.05439 -0.00023 0.00445
F25 0.00712 0.00049 0.00326
F26 -0.04385 0.00593 -0.00406
F27 0.06839 -0.00362 0.00391
F28 -0.02216 -0.01627 0.00156
F29 0.02916 -0.00178 0.01660
F30 -0.01092 0.01180 -0.00664
F31 0.01732 -0.01499 -0.00833
F32 -0.00768 0.03999 -0.02937
F33 -0.03551 -0.01905 -0.00445
F34 -0.12255 0.00018 -0.01144
F35 -0.00297 -0.00224 -0.00293
F36 -0.07448 0.00198 -0.00402
K1 -0.00163 0.01952 0.01215
K2 0.00163 0.01952 -0.01215
Ca1 -0.03120 -0.00458 -0.01718
Ca2 -0.02513 0.00069 0.01328
Ca3 -0.03066 0.00424 -0.00371
Ca4 0.02996 -0.00141 0.00232
Ca5 0.01270 0.00127 -0.01041
Ca6 -0.04165 0.00219 0.00163
Ca7 0.03120 -0.00458 0.01718
Ca8 0.03066 0.00424 0.00371
Ca9 0.02513 0.00069 -0.01328
Ca10 -0.02996 -0.00141 -0.00232
Ca11 -0.01270 0.00127 0.01041
Ca12 0.04165 0.00219 -0.00163
Rb1 0.01170 -0.00451 -0.00850
Rb2 -0.05605 -0.00584 -0.01267
Rb3 -0.00843 -0.00188 -0.00255
Rb4 -0.01170 -0.00451 0.00850
Rb5 0.05605 -0.00584 0.01267
Rb6 0.00843 -0.00188 0.00255
Au1 -0.00033 -0.00919 0.00114
Au2 0.00273 0.00079 0.00119
Au3 -0.00273 0.00079 -0.00119
Au4 0.00033 -0.00919 -0.00114

strain xy +2%
stress -0.0263 -0.0271 -0.0098 -0.0615 -0.0009 0.7040
ε∞ 2.513886 2.338988 2.367214 -0.000312 0.002376 0.002265
F1 0.00247 0.00269 -0.00311
F2 0.04564 -0.04324 0.01235
F3 0.04340 -0.00097 -0.00068
F4 -0.04141 0.00061 -0.00129
F5 -0.07635 0.00411 -0.00062
F6 0.04658 -0.00831 0.01218
F7 0.10022 -0.00595 -0.00110
F8 -0.01390 -0.03576 -0.01322
F9 0.04317 0.00463 0.02042
F10 0.06470 -0.00324 0.01846
F11 0.01573 0.00174 -0.00146
F12 -0.07015 0.01931 -0.00898
F13 0.01268 -0.00030 -0.00107
F14 -0.02098 -0.05552 -0.03554
F15 -0.01027 -0.05746 0.02054
F16 -0.00185 -0.00059 0.00234
F17 -0.08328 0.00430 0.00200
F18 -0.06635 -0.00457 0.00200
F19 0.04604 0.03793 0.01256
F20 0.00289 -0.00360 -0.00762
F21 0.04549 0.00659 0.01236
F22 -0.06645 0.00901 0.00134
F23 -0.01317 0.03867 -0.01359
F24 0.04358 -0.00162 -0.00189
F25 0.10040 -0.00779 -0.00151
F26 -0.07644 0.00432 -0.00514
F27 0.01272 0.00097 -0.00051
F28 0.06448 0.00082 0.01695
F29 -0.00161 0.00095 0.00462
F30 -0.06848 -0.01277 -0.00675
F31 0.04275 -0.00911 0.01807
F32 -0.01975 0.06156 -0.03414
F33 -0.00862 0.05564 0.02182
F34 0.01589 -0.00258 -0.00235
F35 -0.08338 0.00891 0.00057
F36 -0.04138 -0.00003 -0.00015
K1 -0.04149 0.00879 -0.01522
K2 -0.04072 -0.00411 -0.01900
Ca1 0.03158 -0.02915 0.00048
Ca2 0.03488 -0.00149 -0.01003
Ca3 -0.04371 0.00192 0.00148
Ca4 0.01115 0.00095 -0.00099
Ca5 -0.01253 0.00130 0.00184
Ca6 -0.01858 -0.00008 0.00106
Ca7 0.02885 0.02100 0.00084
Ca8 -0.04364 -0.00088 0.00145
Ca9 0.03581 -0.00148 -0.00170
Ca10 0.01076 -0.00152 -0.00110
Ca11 -0.01269 -0.00170 0.00058
Ca12 -0.01830 0.00210 0.00131
Rb1 0.03528 -0.00647 0.00448
Rb2 0.01541 -0.00247 0.00614
Rb3 -0.00394 -0.00275 -0.00027
Rb4 0.03530 0.00276 -0.00033
Rb5 0.01505 0.00181 0.00203
Rb6 -0.00467 0.00628 0.00320
Au1 0.00277 0.00430 -0.00463
Au2 -0.00208 0.00140 -0.00179
Au3 -0.00241 -0.00393 -0.00240
Au4 0.00286 -0.00586 -0.00521

strain xy -2%
stress -0.0263 -0.0271 -0.0098 0.0615 -0.0009 -0.7040
ε∞ 2.513886 2.338988 2.367214 0.000312 0.002376 -0.002265
F1 -0.00289 -0.00360 0.00762
F2 -0.04604 0.03793 -0.01256
F3 -0.04358 -0.00162 0.00189
F4 0.04138 -0.00003 0.00015
F5 0.07644 0.00432 0.00514
F6 -0.04549 0.00659 -0.01236
F7 -0.10040 -0.00779 0.00151
F8 0.01317 0.03867 0.01359
F9 -0.04275 -0.00911 -0.01807
F10 -0.06448 0.00082 -0.01695
F11 -0.01589 -0.00258 0.00235
F12 0.06848 -0.01277 0.00675
F13 -0.01272 0.00097 0.00051
F14 0.01975 0.06156 0.03414
F15 0.00862 0.05564 -0.02182
F16 0.00161 0.00095 -0.00462
F17 0.08338 0.00891 -0.00057
F18 0.06645 0.00901 -0.00134
F19 -0.04564 -0.04324 -0.01235
F20 -0.00247 0.00269 0.00311
F21 -0.04658 -0.00831 -0.01218
F22 0.06635 -0.00457 -0.00200
F23 0.01390 -0.03576 0.01322
F24 -0.04340 -0.00097 0.00068
F25 -0.10022 -0.00595 0.00110
F26 0.07635 0.00411 0.00062
F27 -0.01268 -0.00030 0.00107
F28 -0.06470 -0.00324 -0.01846
F29 0.00185 -0.00059 -0.00234
F30 0.07015 0.01931 0.00898
F31 -0.04317 0.00463 -0.02042
F32 0.02098 -0.05552 0.03554
F33 0.01027 -0.05746 -0.02054
F34 -0.01573 0.00174 0.00146
F35 0.08328 0.00430 -0.00200
F36 0.04141 0.00061 0.00129
K1 0.04072 -0.00411 0.01900
K2 0.04149 0.00879 0.01522
Ca1 -0.02885 0.02100 -0.00084
Ca2 -0.03581 -0.00148 0.00170
Ca3 0.04364 -0.00088 -0.00145
Ca4 -0.01076 -0.00152 0.00110
Ca5 0.01269 -0.00170 -0.00058
Ca6 0.01830 0.00210 -0.00131
Ca7 -0.03158 -0.02915 -0.00048
Ca8 0.04371 0.00192 -0.00148
Ca9 -0.03488 -0.00149 0.01003
Ca10 -0.01115 0.00095 0.00099
Ca11 0.01253 0.00130 -0.00184
Ca12 0.01858 -0.00008 -0.00106
Rb1 -0.03530 0.00276 0.00033
Rb2 -0.01505 0.00181 -0.00203
Rb3 0.00467 0.00628 -0.00320
Rb4 -0.03528 -0.00647 -0.00448
Rb5 -0.01541 -0.00247 -0.00614
Rb6 0.00394 -0.00275 0.00027
Au1 -0.00286 -0.00586 0.00521
Au2 0.00241 -0.00393 0.00240
Au3 0.00208 0.00140 0.00179
Au4 -0.00277 0.00430 0.00463
```

For the strain xx, ε∞ xx has the slope (2.490996 − 2.538375)/0.02 = -2.3689. The slope of the inverse is −ε∞⁻¹ (slope) ε∞⁻¹. Here and for the indices, ε∞ is the unstrained one of the permittivity's run, from a mesh of 5×2×1, whose xx, yy, zz, yz, xz and xy are 2.5202, 2.3387, 2.3669, 0.0000, 0.0023, 0.0000. With the light's pairs xx, yy, zz, yz, xz and xy as rows and the strains as columns, and averaged over the symmetry, p with the atoms held is:

```
 0.373   0.150   0.170   0.000  -0.016   0.000
 0.150   0.116   0.175   0.000   0.006   0.000
 0.162   0.180   0.191   0.000   0.002   0.000
 0.000   0.000   0.000   0.016   0.000   0.003
 0.000   0.007   0.002   0.000  -0.008   0.000
 0.000   0.000   0.000   0.005   0.000  -0.019
```

The strain's forces shift the atoms by the inverse of the force constants times those forces, and the Raman tensors turn the shifts into a further change of ε∞, 4π/V times their product. That adds:

```
 0.026   0.041  -0.002   0.000  -0.071   0.000
 0.047   0.109   0.059   0.000   0.000   0.000
 0.010   0.055   0.017   0.000   0.004   0.000
 0.000   0.000   0.000   0.015   0.000  -0.006
-0.007  -0.007  -0.001   0.000  -0.006   0.000
 0.000   0.000   0.000   0.001   0.000  -0.009
```

So the whole tensor is:

```
 0.399   0.191   0.167   0.000  -0.087   0.000
 0.197   0.225   0.234   0.000   0.006   0.000
 0.172   0.235   0.209   0.000   0.006   0.000
 0.000   0.000   0.000   0.031   0.000  -0.003
-0.007   0.000   0.000   0.000  -0.014   0.000
 0.000   0.000   0.000   0.006   0.000  -0.028
```

The strain xx was repeated from a mesh of 8×3×2, which returned these values of ε∞ for its two senses:

```
2.495972 2.330735 2.358092 0.000000 0.002312 0.000000
2.544914 2.347161 2.376223 0.000000 0.002313 0.000000
```

Its largest entry is p₁₁ = 0.399. The entries with the atoms held miss the crystal's symmetry by up to 0.0000, the tests of the frequencies move the ions' part by up to 0.0004, and the Raman tensors' error by up to 0.0007. That repeat moves its column by up to 0.0123. In quadrature, and rounded up, that is ±0.013. The cutoff and the size of the strains weren't tested.

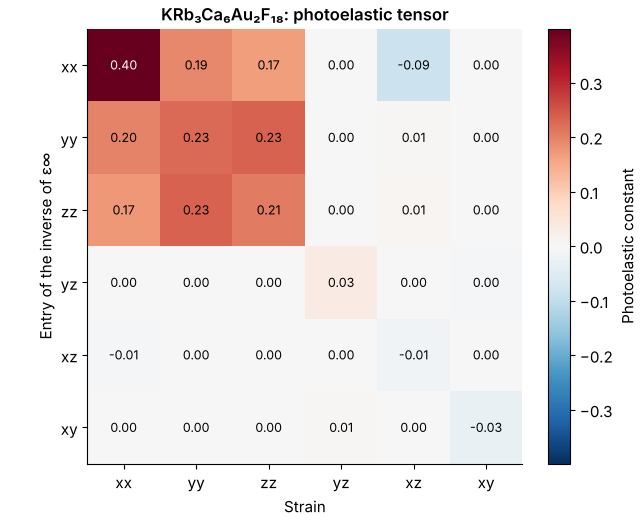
The photoelastic constants of ordering F1-1 (P2_1), with the atoms free: the change of each entry of the inverse of ε∞ for each strain.

The same stresses and forces give the elastic constants in GPa, with the atoms free:

```
92.3  36.9  36.6   0.0   2.1   0.0
36.9  87.9  37.2   0.0  -1.2   0.0
36.6  37.2  79.4   0.0  -1.0   0.0
 0.0   0.0   0.0  15.0   0.0  -1.8
 2.1  -1.2  -1.0   0.0  18.4   0.0
 0.0   0.0   0.0  -1.8   0.0  20.8
```

Their inverse gives the strains for a pressure of 1 GPa as -0.5578, -0.5978, -0.7222, 0.0000, -0.0144, 0.0000%. Through p, ε∞ then changes by 0.02898, 0.02263 and 0.02170 along x, y and z, and over 2n that is 0.00913, 0.00740 and 0.00705 in the index for each GPa.

Sound bends light in proportion to n⁶p²/ρv³. The density ρ is 4385 kg/m³, and the speed v of a compression along each axis, taken as √(C/ρ) with that axis's own constant, is 4588, 4477 and 4256 m/s. With the light's polarisation as rows and the sound's direction as columns, the figures in 10⁻¹⁵ s³/kg are:

```
6.01  1.49  1.33
1.17  1.65  2.08
0.93  1.86  1.71
```

That leaves out the coupling to shear waves along an axis of low symmetry.

The error bars are numerical, and rounded up. They leave out the functional's own error, which is usually the larger, and all effects of temperature.

These are this log's own runs. The modes and the unstrained crystal's tensors are from those of the earlier logs, whose wall times name their builds.

```
Our DFT code, r²SCAN+rVV10, the stress and forces of a strained cell: 60 atoms (P2_1 at rest), 8×3×2 k-points, 500 eV, 42 s (median of 12 runs) on one NVIDIA H100 GPU
Our DFT code, r²SCAN, ε∞ of a strained cell: 60 atoms (P2_1 at rest), 5×2×1 k-points, 500 eV, 93 s (median of 12 runs) on one NVIDIA H100 GPU; the unmoved cell's ε∞ took 8 s, but in a newer build
Our DFT code, r²SCAN, ε∞ of a strained cell, from a finer mesh: 60 atoms (P2_1 at rest), 8×3×2 k-points, 500 eV, 6.0 min (median of 2 runs) on one NVIDIA H100 GPU
```
